# Bound pairs of defects: BaMgZnCd2O5, polymorph F1

The nominal charges in BaMgZnCd2O5 are Ba +2, Mg +2, Zn +2, Cd +2 and O -2.

Defects of opposite charge attract, and two antisites that undo each other can sit side by side. So the cheapest neutral exchanges or pairs of vacancies were put in one cell and relaxed, the first on its chosen site and the second on the nearest site of its kind. A vacancy near its own interstitial wasn't tried. Such a pair may heal, but where it doesn't it can be much cheaper than the two apart. Such a cell is neutral, but its dipole still meets its images. That is taken away as for two point charges, of the size that the two have when apart, in the static permittivity, and half of it joins the error bar, taken at their nominal charges if those are larger.

The supercell of 120 atoms, the settings of VASP's r²SCAN+rVV10, the formation energy and the crystal's chemical potentials are those of the native point defects. There the perfect cell's energy was −1520.2515 eV, and HSE06's band edges gave E_v = 1.204 eV and a gap of 1.87 eV.

## The Mg-on-Zn antisite with the Zn-on-Mg antisite

The two sites are 3.04 Å apart in the perfect crystal. VASP printed this energy after each step of the relaxation, in eV, and then these last iterations.

```
   1 F= -.15200225E+04 E0= -.15200225E+04  d E =-.178438E-34
   1 F= -.15201724E+04 E0= -.15201724E+04  d E =-.152017E+04
   2 F= -.15202140E+04 E0= -.15202140E+04  d E =-.152021E+04
   3 F= -.15202261E+04 E0= -.15202261E+04  d E =-.152023E+04
   4 F= -.15202313E+04 E0= -.15202313E+04  d E =-.152023E+04
   5 F= -.15202336E+04 E0= -.15202336E+04  d E =-.152023E+04
   6 F= -.15202348E+04 E0= -.15202348E+04  d E =-.152023E+04
   7 F= -.15202358E+04 E0= -.15202358E+04  d E =-.152024E+04
   1 F= -.15202364E+04 E0= -.15202364E+04  d E =-.173098E-39

       N       E                     dE             d eps       ncg     rms          rms(c)
...
DAV:   2    -0.152026161918E+04    0.21580E-01   -0.32152E-01  1160   0.150E+00    0.763E-01
DAV:   3    -0.152024375375E+04    0.17865E-01   -0.27509E-02  1272   0.586E-01    0.474E-01
DAV:   4    -0.152023556919E+04    0.81846E-02   -0.59650E-02  1360   0.767E-01    0.188E-01
DAV:   5    -0.152023744697E+04   -0.18778E-02   -0.26939E-02  1008   0.281E-01    0.253E-01
DAV:   6    -0.152023659992E+04    0.84705E-03   -0.69394E-03  1120   0.161E-01    0.797E-02
DAV:   7    -0.152023644336E+04    0.15656E-03   -0.10413E-03   760   0.840E-02
   1 F= -.15202364E+04 E0= -.15202364E+04  d E =-.173098E-39

  free  energy   TOTEN  =     -1520.23644336 eV
  energy  without entropy=    -1520.23644336  energy(sigma->0) =    -1520.23644336
```

With the other k-point the same atoms gave this.

```
   1 F= -.15208457E+04 E0= -.15208457E+04  d E =-.208284E-12
```

Among the native defects, the two relaxed states gave these values.

| State | E_defect − E_perfect (eV) | Far atoms' constant (V) | E_corr (eV) | E_f against the pure elements, at E_F = 0 (eV) |
|---|---|---|---|---|
| Mg-on-Zn antisite at 0 | 1.936 | 0.000 | 0.000 | −2.60 |
| Zn-on-Mg antisite at 0 | −1.935 | 0.000 | 0.000 | 2.60 |

The pair's cell lies −1520.2364 − (−1520.2515) = 0.015 eV from the perfect one, and its largest force ended at 0.037 eV/Å. The relaxation and the second sampling of k took 18 min of wall time on 16 CPU cores. Far apart the two are cheapest at charges 0 and 0, where they cost (1.936) + (0.000) + (−1.935) + (0.000) = 0.001 eV, counting each one's difference and its correction. Their binding energy is 0.001 − (0.015) = −0.01 ± 0.01 eV, where a positive value means that they attract. The error bar covers the k-points, the corrections and the three relaxations, and leaves out strain between images and the functional. An exchange adds and removes nothing, so the pair costs 0.02 eV under any conditions.

## The Cd-on-Mg antisite with the Mg-on-Cd antisite

The two sites are 4.20 Å apart in the perfect crystal. VASP printed this energy after each step of the relaxation, in eV, and then these last iterations.

```
   1 F= -.15176350E+04 E0= -.15176350E+04  d E =-.275498E-32
   1 F= -.15193741E+04 E0= -.15193741E+04  d E =-.151937E+04
   2 F= -.15197926E+04 E0= -.15197926E+04  d E =-.151979E+04
   3 F= -.15198441E+04 E0= -.15198441E+04  d E =-.151984E+04
   4 F= -.15198634E+04 E0= -.15198634E+04  d E =-.151986E+04
   5 F= -.15198693E+04 E0= -.15198693E+04  d E =-.151987E+04
   6 F= -.15198710E+04 E0= -.15198710E+04  d E =-.151987E+04
   7 F= -.15198720E+04 E0= -.15198720E+04  d E =-.151987E+04
   8 F= -.15198724E+04 E0= -.15198724E+04  d E =-.151987E+04
   9 F= -.15198726E+04 E0= -.15198726E+04  d E =-.151987E+04
   1 F= -.15198728E+04 E0= -.15198728E+04  d E =-.134551E-18

       N       E                     dE             d eps       ncg     rms          rms(c)
...
DAV:   2    -0.151988443600E+04    0.53729E-02   -0.14995E-01  1072   0.113E+00    0.561E-01
DAV:   3    -0.151987671204E+04    0.77240E-02   -0.85987E-03  1232   0.404E-01    0.398E-01
DAV:   4    -0.151987232921E+04    0.43828E-02   -0.31710E-02  1432   0.640E-01    0.176E-01
DAV:   5    -0.151987338894E+04   -0.10597E-02   -0.15801E-02   992   0.221E-01    0.210E-01
DAV:   6    -0.151987292773E+04    0.46121E-03   -0.79486E-03  1096   0.203E-01    0.851E-02
DAV:   7    -0.151987284264E+04    0.85094E-04   -0.85633E-04   664   0.746E-02
   1 F= -.15198728E+04 E0= -.15198728E+04  d E =-.134551E-18

  free  energy   TOTEN  =     -1519.87284264 eV
  energy  without entropy=    -1519.87284264  energy(sigma->0) =    -1519.87284264
```

With the other k-point the same atoms gave this.

```
   1 F= -.15204710E+04 E0= -.15204710E+04  d E =-.177221E-15
```

Among the native defects, the two relaxed states gave these values.

| State | E_defect − E_perfect (eV) | Far atoms' constant (V) | E_corr (eV) | E_f against the pure elements, at E_F = 0 (eV) |
|---|---|---|---|---|
| Cd-on-Mg antisite at 0 | −12.013 | 0.000 | 0.000 | 3.68 |
| Mg-on-Cd antisite at 0 | 12.515 | 0.000 | 0.000 | −3.18 |

The pair's cell lies −1519.8728 − (−1520.2515) = 0.379 eV from the perfect one, and its largest force ended at 0.022 eV/Å. The relaxation and the second sampling of k took 30 min of wall time on 16 CPU cores. Far apart the two are cheapest at charges 0 and 0, where they cost (−12.013) + (0.000) + (12.515) + (0.000) = 0.502 eV, counting each one's difference and its correction. Their binding energy is 0.502 − (0.379) = 0.12 ± 0.02 eV, where a positive value means that they attract. The error bar covers the k-points, the corrections and the three relaxations, and leaves out strain between images and the functional. An exchange adds and removes nothing, so the pair costs 0.38 eV under any conditions.

## The Cd-on-Zn antisite with the Zn-on-Cd antisite

The two sites are 6.01 Å apart in the perfect crystal. VASP printed this energy after each step of the relaxation, in eV, and then these last iterations.

```
   1 F= -.15178192E+04 E0= -.15178192E+04  d E =-.188604E-17
   1 F= -.15194503E+04 E0= -.15194503E+04  d E =-.151945E+04
   2 F= -.15195465E+04 E0= -.15195465E+04  d E =-.151955E+04
   3 F= -.15196027E+04 E0= -.15196027E+04  d E =-.151960E+04
   4 F= -.15196147E+04 E0= -.15196147E+04  d E =-.151961E+04
   5 F= -.15196120E+04 E0= -.15196120E+04  d E =-.151961E+04
   6 F= -.15196257E+04 E0= -.15196257E+04  d E =-.151963E+04
   7 F= -.15196321E+04 E0= -.15196321E+04  d E =-.151963E+04
   8 F= -.15196347E+04 E0= -.15196347E+04  d E =-.151963E+04
   9 F= -.15196359E+04 E0= -.15196359E+04  d E =-.151964E+04
  10 F= -.15196368E+04 E0= -.15196368E+04  d E =-.151964E+04
  11 F= -.15196371E+04 E0= -.15196371E+04  d E =-.151964E+04
  12 F= -.15196375E+04 E0= -.15196375E+04  d E =-.151964E+04
   1 F= -.15196379E+04 E0= -.15196379E+04  d E =-.151173E-31

       N       E                     dE             d eps       ncg     rms          rms(c)
...
DAV:   2    -0.151965007162E+04    0.11273E-01   -0.14707E-01  1224   0.123E+00    0.598E-01
DAV:   3    -0.151964079126E+04    0.92804E-02   -0.14488E-02  1216   0.416E-01    0.379E-01
DAV:   4    -0.151963748800E+04    0.33033E-02   -0.26621E-02  1264   0.499E-01    0.144E-01
DAV:   5    -0.151963801428E+04   -0.52628E-03   -0.93380E-03  1000   0.190E-01    0.138E-01
DAV:   6    -0.151963793214E+04    0.82140E-04   -0.38235E-03  1080   0.145E-01    0.650E-02
DAV:   7    -0.151963785004E+04    0.82102E-04   -0.45069E-04   552   0.696E-02
   1 F= -.15196379E+04 E0= -.15196379E+04  d E =-.151173E-31

  free  energy   TOTEN  =     -1519.63785004 eV
  energy  without entropy=    -1519.63785004  energy(sigma->0) =    -1519.63785004
```

With the other k-point the same atoms gave this.

```
   1 F= -.15202464E+04 E0= -.15202464E+04  d E =-.478781E-11
```

Among the native defects, the two relaxed states gave these values.

| State | E_defect − E_perfect (eV) | Far atoms' constant (V) | E_corr (eV) | E_f against the pure elements, at E_F = 0 (eV) |
|---|---|---|---|---|
| Cd-on-Zn antisite at 0 | −9.994 | 0.000 | 0.000 | 1.16 |
| Zn-on-Cd antisite at 0 | 10.627 | 0.000 | 0.000 | −0.53 |

The pair's cell lies −1519.6379 − (−1520.2515) = 0.614 eV from the perfect one, and its largest force ended at 0.019 eV/Å. The relaxation and the second sampling of k took 31 min of wall time on 16 CPU cores. Far apart the two are cheapest at charges 0 and 0, where they cost (−9.994) + (0.000) + (10.627) + (0.000) = 0.634 eV, counting each one's difference and its correction. Their binding energy is 0.634 − (0.614) = 0.02 ± 0.01 eV, where a positive value means that they attract. The error bar covers the k-points, the corrections and the three relaxations, and leaves out strain between images and the functional. An exchange adds and removes nothing, so the pair costs 0.61 eV under any conditions.

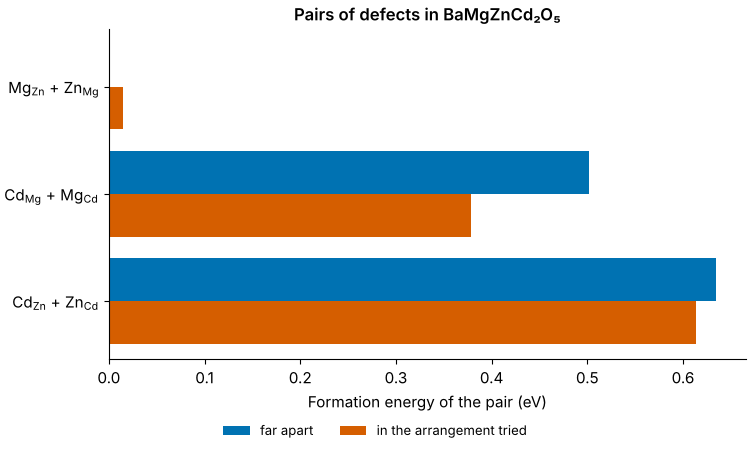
Each neutral pair's formation energy with its two defects far apart, and with the second on the nearest site of its kind to the first one's chosen site, which needn't be the closest pair in the crystal. The difference is their binding energy. A subscript is the site.

One arrangement of each pair was tried: the first defect on its chosen site, and the second on the nearest to that, which needn't be its own best. Another may bind more strongly.
